# Inelastic neutron scattering: KRb4Mg9Au4H27, polymorph F1

The nominal charges in KRb4Mg9Au4H27 are K +1, Rb +1, Mg +2, Au +1 and H -1.

The phonons here are calculated in the learned interatomic potential that was used for the structure search.

A neutron that creates a phonon loses that phonon's energy, so the scattering at each momentum transfer Q maps the spectrum. For one mode of angular frequency ω and eigenvector e, the strength is |Σ b·exp(−Q·U·Q/2)·(Q·e)/√m|²·(n + 1)·ħ/(2ω). Σ runs over the primitive cell's N atoms, b is the natural element's coherent scattering length in pymatgen's table, U the atom's mean square displacement, m its mass and n the mode's occupation. The dynamical matrix is taken at Q with the atoms' positions in its phases, so e already holds the phase factor through which the atoms interfere. S(Q, E) is the sum of the strengths in an energy bin, averaged over the directions of Q, and divided by N and by the bin's width. Modes under 0.1 THz are left out.

Polymorph F1 is an ensemble of orderings. This covers ordering F1-1 (P1, 45 atoms), ordering F1-2 (P1, 45 atoms) and ordering F1-3 (P1, 45 atoms), which stand for 59%, 33% and 7% of its weight at 300 K, each for itself and for any uncalculated orderings that are assigned to it.

## Ordering F1-1

The phonons are the learned potential's, from a supercell of 2745 atoms. In each of 40 shells of Q, 0.25 1/Å thick, 100 vectors were drawn at random. The table gives S(Q, E) in thousandths of fm² per meV and atom, averaged over ranges of Q in 1/Å. Empty rows are skipped. Below the optical modes the scattering comes from few of the vectors, and is the least sure. Warming fills the low modes, but its thermal factor also weakens every one-phonon line, so the warm spectrum can lie under the cold one at high energies.

| Energy (meV) | 20 K, Q 0 to 2 | 20 K, Q 2 to 4 | 20 K, Q 4 to 6 | 20 K, Q 6 to 8 | 20 K, Q 8 to 10 | 300 K, Q 2 to 10 |
| --- | --- | --- | --- | --- | --- | --- |
| 0.0 to 2.6 | 1.5 | 17.6 | 28.6 | 58.5 | 101.7 | 179.8 |
| 2.6 to 5.2 | 6.6 | 61.3 | 130.1 | 224.5 | 307.9 | 363.0 |
| 5.2 to 7.8 | 4.4 | 38.6 | 85.0 | 147.4 | 207.9 | 172.7 |
| 7.8 to 10.4 | 3.7 | 24.8 | 60.3 | 101.6 | 148.3 | 96.9 |
| 10.4 to 13.0 | 1.8 | 13.9 | 33.9 | 54.6 | 89.6 | 55.7 |
| 13.0 to 15.6 | 1.2 | 11.9 | 26.9 | 39.2 | 62.3 | 40.8 |
| 15.6 to 18.2 | 1.1 | 12.9 | 28.4 | 39.3 | 66.0 | 39.7 |
| 18.2 to 20.7 | 2.2 | 19.7 | 45.4 | 63.1 | 93.8 | 54.1 |
| 20.7 to 23.3 | 1.3 | 13.2 | 30.4 | 45.4 | 65.5 | 37.9 |
| 23.3 to 25.9 | 1.4 | 11.8 | 29.9 | 46.6 | 64.9 | 35.2 |
| 25.9 to 28.5 | 0.8 | 6.2 | 19.1 | 22.9 | 33.7 | 18.4 |
| 28.5 to 31.1 | 0.8 | 5.2 | 14.5 | 20.6 | 33.8 | 15.2 |
| 31.1 to 33.7 | 0.7 | 3.2 | 7.1 | 11.6 | 17.5 | 8.1 |
| 33.7 to 36.3 | 0.6 | 3.2 | 7.0 | 10.6 | 17.3 | 7.3 |
| 36.3 to 38.9 | 0.6 | 3.9 | 9.6 | 12.1 | 14.9 | 7.0 |
| 38.9 to 41.5 | 3.1 | 20.8 | 37.6 | 39.0 | 31.4 | 15.9 |
| 41.5 to 44.1 | 1.0 | 6.6 | 10.9 | 12.8 | 12.6 | 6.1 |
| 44.1 to 46.7 | 2.8 | 18.7 | 35.0 | 36.7 | 29.5 | 15.6 |
| 46.7 to 49.3 | 1.7 | 7.8 | 15.9 | 17.4 | 19.3 | 8.9 |
| 49.3 to 51.9 | 0.1 | 0.2 | 0.9 | 1.4 | 1.1 | 0.7 |
| 51.9 to 54.5 | 1.5 | 10.8 | 16.2 | 15.4 | 11.1 | 6.5 |
| 59.6 to 62.2 | 1.2 | 11.8 | 21.6 | 22.0 | 16.8 | 10.9 |
| 62.2 to 64.8 | 1.6 | 16.3 | 28.0 | 30.1 | 24.1 | 14.1 |
| 64.8 to 67.4 | 2.6 | 23.0 | 40.6 | 43.4 | 32.2 | 19.3 |
| 67.4 to 70.0 | 3.0 | 21.3 | 41.6 | 44.9 | 33.6 | 19.0 |
| 70.0 to 72.6 | 1.8 | 13.6 | 25.4 | 28.4 | 22.8 | 13.7 |
| 72.6 to 75.2 | 1.7 | 11.0 | 20.1 | 22.4 | 15.4 | 9.7 |
| 75.2 to 77.8 | 0.6 | 4.2 | 8.6 | 8.9 | 7.8 | 4.6 |
| 77.8 to 80.4 | 0.3 | 1.7 | 3.3 | 3.4 | 2.9 | 1.8 |
| 80.4 to 83.0 | 1.1 | 6.3 | 11.7 | 13.9 | 11.6 | 6.8 |
| 83.0 to 85.6 | 2.8 | 13.6 | 24.4 | 25.5 | 21.6 | 13.2 |
| 85.6 to 88.2 | 1.0 | 5.6 | 10.1 | 11.4 | 9.7 | 5.7 |
| 88.2 to 90.8 | 0.3 | 1.6 | 2.4 | 3.4 | 2.5 | 1.4 |
| 90.8 to 93.3 | 0.6 | 3.4 | 6.7 | 8.2 | 6.2 | 3.7 |
| 93.3 to 95.9 | 1.6 | 8.3 | 14.7 | 16.5 | 13.2 | 6.9 |
| 95.9 to 98.5 | 0.8 | 7.5 | 13.3 | 16.3 | 12.2 | 8.0 |
| 98.5 to 101.1 | 2.2 | 13.8 | 25.2 | 27.3 | 22.1 | 11.5 |
| 101.1 to 103.7 | 2.5 | 15.1 | 26.7 | 28.2 | 21.2 | 10.9 |
| 103.7 to 106.3 | 0.5 | 6.3 | 12.9 | 13.7 | 12.0 | 8.0 |
| 106.3 to 108.9 | 0.6 | 8.6 | 16.3 | 18.2 | 16.0 | 10.4 |
| 108.9 to 111.5 | 0.5 | 5.5 | 11.9 | 12.7 | 12.1 | 7.3 |
| 111.5 to 114.1 | 0.7 | 8.8 | 19.9 | 22.9 | 19.1 | 12.0 |
| 114.1 to 116.7 | 1.8 | 15.9 | 30.1 | 33.7 | 29.0 | 16.5 |
| 116.7 to 119.3 | 1.4 | 13.6 | 23.9 | 29.8 | 25.3 | 14.8 |
| 119.3 to 121.9 | 1.9 | 13.5 | 25.5 | 30.0 | 24.6 | 13.3 |
| 121.9 to 124.5 | 0.9 | 7.6 | 15.5 | 17.5 | 17.4 | 9.7 |
| 124.5 to 127.1 | 0.4 | 4.1 | 8.0 | 9.1 | 8.1 | 5.0 |
| 127.1 to 129.7 | 0.7 | 6.1 | 10.0 | 12.7 | 11.4 | 6.9 |
| 129.7 to 132.2 | 0.6 | 6.2 | 12.2 | 14.5 | 13.9 | 8.1 |
| 132.2 to 134.8 | 1.0 | 9.7 | 18.3 | 24.9 | 22.8 | 13.2 |
| 134.8 to 137.4 | 1.7 | 9.1 | 21.3 | 26.5 | 22.6 | 13.9 |
| 137.4 to 140.0 | 1.8 | 10.1 | 18.5 | 25.8 | 22.7 | 13.4 |
| 140.0 to 142.6 | 2.0 | 8.7 | 18.1 | 22.7 | 21.8 | 12.4 |
| 142.6 to 145.2 | 2.2 | 8.9 | 18.6 | 22.3 | 19.3 | 12.0 |
| 145.2 to 147.8 | 1.8 | 6.8 | 15.2 | 18.6 | 16.0 | 9.8 |
| 147.8 to 150.4 | 2.3 | 8.5 | 18.2 | 24.0 | 20.7 | 12.0 |
| 150.4 to 153.0 | 3.0 | 10.5 | 21.6 | 28.1 | 25.4 | 14.3 |
| 153.0 to 155.6 | 0.9 | 2.9 | 6.0 | 8.0 | 8.1 | 4.1 |
| 155.6 to 158.2 | 0.6 | 2.4 | 3.9 | 6.8 | 5.4 | 3.1 |
| 158.2 to 160.8 | 1.0 | 4.0 | 7.9 | 10.2 | 9.3 | 5.3 |
| 160.8 to 163.4 | 1.9 | 7.1 | 13.9 | 17.8 | 15.7 | 9.2 |
| 163.4 to 166.0 | 0.2 | 1.0 | 1.3 | 2.2 | 2.1 | 1.1 |
| 166.0 to 168.5 | 1.1 | 3.8 | 7.7 | 9.7 | 8.4 | 5.0 |
| 171.1 to 173.7 | 2.1 | 6.6 | 14.0 | 19.2 | 17.3 | 9.1 |
| 173.7 to 176.3 | 0.7 | 3.3 | 6.4 | 9.0 | 7.5 | 3.8 |
| 176.3 to 178.9 | 1.1 | 3.1 | 7.1 | 9.0 | 9.1 | 4.6 |
| 204.8 to 207.4 | 0.3 | 1.5 | 2.9 | 4.1 | 3.6 | 1.3 |
| 207.4 to 210.0 | 0.2 | 1.6 | 3.1 | 2.9 | 3.4 | 1.3 |
| 225.6 to 228.2 | 0.3 | 2.8 | 5.8 | 7.2 | 6.6 | 2.1 |
| 228.2 to 230.8 | 0.8 | 4.9 | 10.4 | 13.0 | 12.3 | 3.5 |
| 230.8 to 233.4 | 0.0 | 0.3 | 0.4 | 0.7 | 0.4 | 0.2 |
| 236.0 to 238.6 | 0.6 | 2.8 | 5.5 | 6.4 | 5.8 | 2.3 |
| 261.9 to 264.5 | 1.5 | 7.2 | 13.9 | 20.0 | 17.8 | 4.9 |

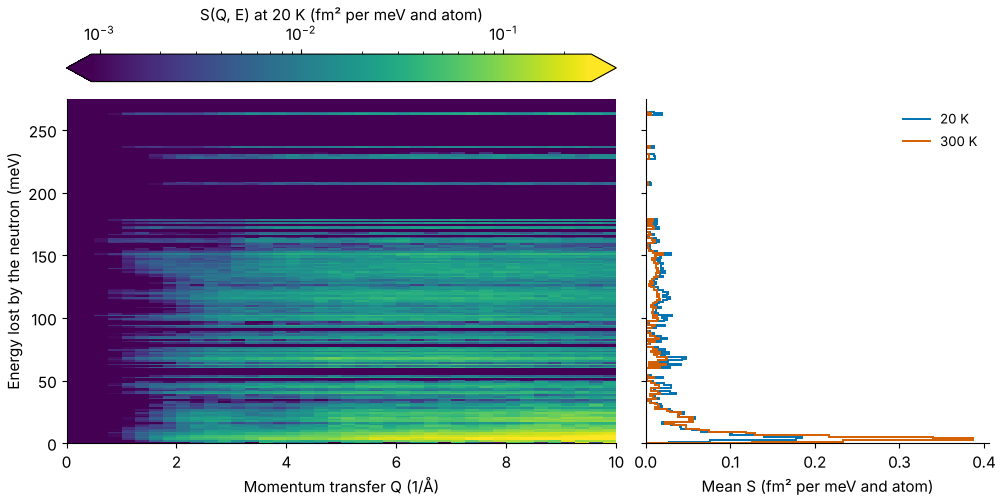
The coherent one-phonon scattering by a powder of ordering F1-1 at 20 K (left, on a logarithmic scale), and its mean over Q from 2 to 10 1/Å at two temperatures (right). The speckle comes from sampling 100 vectors in each shell of Q.

These are the peaks of the mean spectrum at 20 K. A peak is a bin, 1.30 meV wide, that stands over three combined standard errors above the dip between it and any higher one. The search starts after the first bin that lies wholly above 0.1 THz, and at most the ten highest are listed.

| Energy (meV) | THz | S (fm² per meV and atom) | Standard error of S over ten batches of directions |
| --- | --- | --- | --- |
| 4.5 | 1.10 | 0.1842 | ±0.0026 |
| 20.1 | 4.86 | 0.0581 | ±0.0011 |
| 24.0 | 5.80 | 0.0450 | ±0.0013 |
| 39.5 | 9.56 | 0.0357 | ±0.0006 |
| 46.0 | 11.13 | 0.0302 | ±0.0009 |
| 62.9 | 15.20 | 0.0423 | ±0.0009 |
| 68.1 | 16.46 | 0.0481 | ±0.0011 |
| 101.8 | 24.61 | 0.0307 | ±0.0004 |
| 116.0 | 28.06 | 0.0291 | ±0.0006 |
| 151.0 | 36.52 | 0.0298 | ±0.0004 |

## Ordering F1-2

The phonons are the learned potential's, from a supercell of 2745 atoms. In each of 40 shells of Q, 0.25 1/Å thick, 100 vectors were drawn at random. The table gives S(Q, E) in thousandths of fm² per meV and atom, averaged over ranges of Q in 1/Å. Empty rows are skipped. Below the optical modes the scattering comes from few of the vectors, and is the least sure. Warming fills the low modes, but its thermal factor also weakens every one-phonon line, so the warm spectrum can lie under the cold one at high energies.

| Energy (meV) | 20 K, Q 0 to 2 | 20 K, Q 2 to 4 | 20 K, Q 4 to 6 | 20 K, Q 6 to 8 | 20 K, Q 8 to 10 | 300 K, Q 2 to 10 |
| --- | --- | --- | --- | --- | --- | --- |
| 0.0 to 2.6 | 1.4 | 14.5 | 26.3 | 52.7 | 85.6 | 159.4 |
| 2.6 to 5.2 | 6.2 | 60.4 | 125.4 | 215.9 | 307.9 | 359.5 |
| 5.2 to 7.8 | 4.8 | 39.5 | 88.3 | 152.3 | 214.2 | 181.7 |
| 7.8 to 10.3 | 3.9 | 26.6 | 64.1 | 108.9 | 161.1 | 107.0 |
| 10.3 to 12.9 | 1.7 | 12.6 | 31.5 | 52.5 | 86.2 | 53.8 |
| 12.9 to 15.5 | 0.7 | 8.9 | 19.1 | 25.8 | 42.1 | 29.5 |
| 15.5 to 18.1 | 1.5 | 15.4 | 34.3 | 48.0 | 77.1 | 46.8 |
| 18.1 to 20.7 | 2.4 | 20.7 | 47.8 | 66.8 | 98.7 | 57.1 |
| 20.7 to 23.3 | 1.3 | 13.2 | 31.1 | 45.7 | 66.5 | 38.5 |
| 23.3 to 25.9 | 1.4 | 11.9 | 30.2 | 46.7 | 64.3 | 35.4 |
| 25.9 to 28.5 | 0.7 | 6.0 | 18.5 | 22.1 | 33.1 | 18.0 |
| 28.5 to 31.0 | 0.8 | 5.0 | 14.6 | 20.1 | 33.8 | 15.2 |
| 31.0 to 33.6 | 0.7 | 3.4 | 7.4 | 12.1 | 18.0 | 8.4 |
| 33.6 to 36.2 | 0.6 | 3.2 | 7.1 | 10.2 | 16.6 | 7.1 |
| 36.2 to 38.8 | 0.8 | 4.9 | 10.7 | 13.1 | 16.2 | 7.6 |
| 38.8 to 41.4 | 1.9 | 11.0 | 20.3 | 21.1 | 19.3 | 9.5 |
| 41.4 to 44.0 | 2.3 | 18.0 | 31.5 | 34.6 | 27.0 | 14.3 |
| 44.0 to 46.6 | 1.9 | 13.1 | 24.3 | 25.4 | 22.7 | 11.9 |
| 46.6 to 49.1 | 2.4 | 11.4 | 23.1 | 25.2 | 24.0 | 11.5 |
| 49.1 to 51.7 | 0.3 | 2.2 | 4.1 | 3.8 | 2.6 | 1.7 |
| 51.7 to 54.3 | 1.3 | 8.7 | 12.7 | 12.6 | 8.6 | 5.0 |
| 59.5 to 62.1 | 1.0 | 9.4 | 17.4 | 17.8 | 13.6 | 9.0 |
| 62.1 to 64.7 | 1.8 | 18.6 | 32.6 | 34.7 | 27.4 | 17.4 |
| 64.7 to 67.3 | 0.9 | 8.7 | 15.8 | 17.8 | 13.0 | 8.8 |
| 67.3 to 69.8 | 3.5 | 25.5 | 49.9 | 52.2 | 40.1 | 20.8 |
| 69.8 to 72.4 | 3.2 | 22.9 | 39.6 | 45.1 | 31.8 | 19.0 |
| 72.4 to 75.0 | 1.0 | 7.8 | 14.7 | 17.1 | 14.2 | 8.4 |
| 75.0 to 77.6 | 1.0 | 7.9 | 15.7 | 15.5 | 13.5 | 8.5 |
| 80.2 to 82.8 | 1.2 | 7.1 | 13.6 | 15.2 | 13.4 | 7.8 |
| 82.8 to 85.4 | 2.7 | 13.4 | 23.9 | 25.8 | 20.9 | 13.2 |
| 85.4 to 88.0 | 1.0 | 5.5 | 9.7 | 10.6 | 9.5 | 5.5 |
| 88.0 to 90.5 | 0.5 | 2.7 | 4.7 | 6.1 | 4.7 | 2.7 |
| 90.5 to 93.1 | 0.3 | 1.6 | 3.0 | 3.6 | 2.9 | 1.7 |
| 93.1 to 95.7 | 0.6 | 3.7 | 7.1 | 9.4 | 8.0 | 4.3 |
| 95.7 to 98.3 | 1.8 | 12.4 | 21.0 | 24.0 | 18.7 | 11.1 |
| 98.3 to 100.9 | 2.6 | 14.6 | 27.4 | 29.2 | 23.4 | 12.2 |
| 100.9 to 103.5 | 2.1 | 12.9 | 23.3 | 24.5 | 17.8 | 9.3 |
| 103.5 to 106.1 | 0.7 | 7.7 | 15.2 | 16.8 | 14.6 | 9.1 |
| 106.1 to 108.6 | 0.6 | 9.0 | 16.9 | 18.5 | 15.7 | 10.6 |
| 108.6 to 111.2 | 0.5 | 6.9 | 14.1 | 14.9 | 14.6 | 8.7 |
| 111.2 to 113.8 | 0.9 | 10.7 | 24.8 | 26.9 | 22.2 | 14.6 |
| 113.8 to 116.4 | 0.9 | 10.0 | 17.8 | 23.2 | 20.0 | 11.9 |
| 116.4 to 119.0 | 2.4 | 19.2 | 34.0 | 39.9 | 32.9 | 18.2 |
| 119.0 to 121.6 | 1.5 | 11.4 | 21.8 | 25.5 | 21.4 | 11.6 |
| 121.6 to 124.2 | 0.9 | 7.8 | 15.6 | 19.0 | 17.5 | 10.0 |
| 124.2 to 126.8 | 0.4 | 3.9 | 7.6 | 8.3 | 7.7 | 4.8 |
| 126.8 to 129.3 | 0.7 | 6.2 | 10.5 | 12.9 | 12.3 | 7.2 |
| 129.3 to 131.9 | 0.6 | 7.1 | 13.6 | 17.2 | 15.7 | 9.3 |
| 131.9 to 134.5 | 0.9 | 8.7 | 16.8 | 22.0 | 20.0 | 11.8 |
| 134.5 to 137.1 | 1.6 | 8.7 | 20.2 | 25.5 | 21.7 | 13.3 |
| 137.1 to 139.7 | 1.8 | 10.2 | 18.9 | 26.8 | 23.7 | 13.9 |
| 139.7 to 142.3 | 2.1 | 9.5 | 19.5 | 23.6 | 23.0 | 13.2 |
| 142.3 to 144.9 | 2.4 | 9.5 | 20.1 | 24.9 | 21.4 | 13.1 |
| 144.9 to 147.4 | 2.0 | 7.2 | 16.5 | 19.3 | 17.1 | 10.4 |
| 147.4 to 150.0 | 2.3 | 8.2 | 16.5 | 22.2 | 20.4 | 11.3 |
| 150.0 to 152.6 | 3.0 | 10.4 | 21.4 | 28.2 | 24.0 | 14.2 |
| 152.6 to 155.2 | 0.9 | 2.8 | 6.0 | 7.7 | 8.1 | 4.1 |
| 155.2 to 157.8 | 0.6 | 2.3 | 3.7 | 6.5 | 5.1 | 3.0 |
| 157.8 to 160.4 | 1.1 | 4.0 | 7.8 | 10.3 | 9.2 | 5.3 |
| 160.4 to 163.0 | 1.7 | 6.6 | 12.6 | 16.2 | 14.2 | 8.4 |
| 163.0 to 165.6 | 0.5 | 1.6 | 2.7 | 3.8 | 3.8 | 2.0 |
| 165.6 to 168.1 | 1.1 | 3.8 | 7.7 | 9.9 | 8.5 | 5.1 |
| 170.7 to 173.3 | 2.1 | 6.3 | 13.5 | 18.8 | 17.0 | 9.1 |
| 173.3 to 175.9 | 0.0 | 0.2 | 0.6 | 0.6 | 0.8 | 0.3 |
| 175.9 to 178.5 | 0.8 | 3.3 | 6.6 | 9.4 | 7.9 | 4.0 |
| 178.5 to 181.1 | 0.9 | 3.2 | 6.8 | 8.5 | 8.4 | 4.1 |
| 201.8 to 204.4 | 0.2 | 1.0 | 2.1 | 2.6 | 2.4 | 0.9 |
| 204.4 to 206.9 | 0.3 | 2.1 | 4.0 | 4.5 | 4.4 | 1.7 |
| 225.0 to 227.6 | 0.3 | 2.8 | 5.8 | 7.1 | 6.9 | 2.1 |
| 227.6 to 230.2 | 0.8 | 4.9 | 10.5 | 13.1 | 12.2 | 3.6 |
| 230.2 to 232.8 | 0.0 | 0.3 | 0.4 | 0.8 | 0.6 | 0.2 |
| 232.8 to 235.4 | 0.6 | 2.8 | 5.5 | 6.4 | 5.7 | 2.3 |
| 261.3 to 263.9 | 1.5 | 7.2 | 14.0 | 20.3 | 18.2 | 5.2 |

These are the peaks of the mean spectrum at 20 K. A peak is a bin, 1.29 meV wide, that stands over three combined standard errors above the dip between it and any higher one. The search starts after the first bin that lies wholly above 0.1 THz, and at most the ten highest are listed.

| Energy (meV) | THz | S (fm² per meV and atom) | Standard error of S over ten batches of directions |
| --- | --- | --- | --- |
| 4.5 | 1.09 | 0.1869 | ±0.0022 |
| 20.0 | 4.85 | 0.0615 | ±0.0013 |
| 23.9 | 5.79 | 0.0444 | ±0.0012 |
| 42.0 | 10.16 | 0.0370 | ±0.0006 |
| 44.6 | 10.79 | 0.0368 | ±0.0008 |
| 47.2 | 11.41 | 0.0320 | ±0.0008 |
| 62.7 | 15.17 | 0.0476 | ±0.0013 |
| 67.9 | 16.42 | 0.0535 | ±0.0010 |
| 71.8 | 17.36 | 0.0366 | ±0.0006 |
| 118.3 | 28.62 | 0.0342 | ±0.0008 |

## Ordering F1-3

The phonons are the learned potential's, from a supercell of 2745 atoms. In each of 40 shells of Q, 0.25 1/Å thick, 100 vectors were drawn at random. The table gives S(Q, E) in thousandths of fm² per meV and atom, averaged over ranges of Q in 1/Å. Empty rows are skipped. Below the optical modes the scattering comes from few of the vectors, and is the least sure. Warming fills the low modes, but its thermal factor also weakens every one-phonon line, so the warm spectrum can lie under the cold one at high energies.

| Energy (meV) | 20 K, Q 0 to 2 | 20 K, Q 2 to 4 | 20 K, Q 4 to 6 | 20 K, Q 6 to 8 | 20 K, Q 8 to 10 | 300 K, Q 2 to 10 |
| --- | --- | --- | --- | --- | --- | --- |
| 0.0 to 2.6 | 1.8 | 18.0 | 30.6 | 64.1 | 87.0 | 168.5 |
| 2.6 to 5.2 | 6.6 | 62.6 | 132.0 | 221.6 | 312.7 | 357.3 |
| 5.2 to 7.8 | 4.5 | 37.1 | 83.3 | 144.5 | 201.9 | 165.7 |
| 7.8 to 10.4 | 3.7 | 24.8 | 59.1 | 99.8 | 148.2 | 97.8 |
| 10.4 to 12.9 | 2.2 | 15.4 | 38.9 | 63.6 | 99.4 | 60.5 |
| 12.9 to 15.5 | 0.9 | 11.2 | 24.4 | 33.5 | 56.6 | 37.5 |
| 15.5 to 18.1 | 1.2 | 13.6 | 30.4 | 42.3 | 68.5 | 41.4 |
| 18.1 to 20.7 | 2.2 | 18.8 | 42.3 | 59.8 | 88.1 | 50.9 |
| 20.7 to 23.3 | 1.3 | 14.0 | 32.9 | 46.5 | 69.1 | 39.8 |
| 23.3 to 25.9 | 1.4 | 11.5 | 29.3 | 45.0 | 63.9 | 34.4 |
| 25.9 to 28.5 | 0.8 | 6.6 | 19.8 | 25.2 | 35.6 | 19.5 |
| 28.5 to 31.1 | 0.9 | 5.2 | 14.7 | 20.1 | 34.8 | 15.3 |
| 31.1 to 33.6 | 0.7 | 3.3 | 7.4 | 11.5 | 17.7 | 8.2 |
| 33.6 to 36.2 | 0.6 | 3.3 | 7.2 | 11.1 | 17.3 | 7.4 |
| 36.2 to 38.8 | 0.7 | 3.6 | 9.2 | 11.4 | 14.4 | 6.8 |
| 38.8 to 41.4 | 3.2 | 22.1 | 39.7 | 40.9 | 32.2 | 16.3 |
| 41.4 to 44.0 | 1.6 | 10.8 | 19.0 | 19.8 | 18.2 | 9.3 |
| 44.0 to 46.6 | 2.7 | 16.8 | 30.0 | 32.6 | 26.1 | 13.4 |
| 46.6 to 49.2 | 1.2 | 4.7 | 11.7 | 13.9 | 16.1 | 7.3 |
| 49.2 to 51.8 | 0.5 | 2.9 | 4.5 | 4.7 | 2.9 | 1.7 |
| 51.8 to 54.4 | 1.1 | 7.9 | 11.7 | 11.3 | 7.9 | 4.1 |
| 59.5 to 62.1 | 1.0 | 8.9 | 16.9 | 16.9 | 13.8 | 8.7 |
| 62.1 to 64.7 | 1.9 | 18.6 | 32.5 | 35.8 | 27.6 | 16.8 |
| 64.7 to 67.3 | 1.8 | 14.5 | 25.2 | 29.8 | 21.8 | 12.7 |
| 67.3 to 69.9 | 2.8 | 20.4 | 41.0 | 41.7 | 32.6 | 17.5 |
| 69.9 to 72.5 | 2.2 | 15.5 | 27.1 | 31.2 | 23.9 | 13.8 |
| 72.5 to 75.1 | 1.7 | 14.9 | 27.0 | 29.0 | 23.6 | 14.2 |
| 75.1 to 77.6 | 1.0 | 7.3 | 14.7 | 15.2 | 11.8 | 6.7 |
| 80.2 to 82.8 | 1.3 | 7.5 | 13.7 | 15.4 | 13.4 | 7.7 |
| 82.8 to 85.4 | 2.5 | 11.8 | 22.9 | 23.2 | 19.7 | 12.0 |
| 85.4 to 88.0 | 1.3 | 6.9 | 11.9 | 13.8 | 11.2 | 6.8 |
| 88.0 to 90.6 | 0.4 | 2.4 | 3.5 | 4.7 | 3.8 | 2.1 |
| 90.6 to 93.2 | 0.5 | 2.9 | 5.6 | 6.6 | 5.4 | 3.1 |
| 93.2 to 95.8 | 0.4 | 2.8 | 5.2 | 7.0 | 6.5 | 3.4 |
| 95.8 to 98.3 | 1.6 | 11.1 | 19.4 | 23.4 | 17.8 | 10.6 |
| 98.3 to 100.9 | 2.3 | 15.4 | 27.9 | 29.5 | 23.6 | 12.2 |
| 100.9 to 103.5 | 2.8 | 15.2 | 27.6 | 27.9 | 21.0 | 10.6 |
| 103.5 to 106.1 | 0.5 | 6.7 | 13.0 | 15.5 | 13.1 | 8.4 |
| 106.1 to 108.7 | 0.6 | 8.8 | 17.3 | 18.2 | 16.2 | 10.7 |
| 108.7 to 111.3 | 0.4 | 4.9 | 9.6 | 10.9 | 10.0 | 6.1 |
| 111.3 to 113.9 | 0.8 | 10.3 | 24.7 | 26.9 | 21.8 | 14.2 |
| 113.9 to 116.5 | 1.5 | 13.9 | 25.2 | 30.4 | 25.7 | 15.0 |
| 116.5 to 119.1 | 1.9 | 15.7 | 28.2 | 33.0 | 28.3 | 15.9 |
| 119.1 to 121.6 | 1.7 | 12.7 | 23.6 | 28.4 | 22.3 | 12.4 |
| 121.6 to 124.2 | 0.9 | 8.3 | 17.0 | 20.0 | 19.5 | 10.9 |
| 124.2 to 126.8 | 0.4 | 3.5 | 6.9 | 7.8 | 6.9 | 4.4 |
| 126.8 to 129.4 | 0.7 | 6.1 | 10.1 | 11.7 | 11.7 | 6.8 |
| 129.4 to 132.0 | 0.6 | 6.5 | 12.5 | 16.0 | 13.6 | 8.5 |
| 132.0 to 134.6 | 1.0 | 9.3 | 18.5 | 24.2 | 22.8 | 13.0 |
| 134.6 to 137.2 | 1.7 | 8.9 | 20.2 | 25.4 | 21.7 | 13.3 |
| 137.2 to 139.8 | 1.9 | 10.2 | 19.2 | 26.5 | 22.6 | 13.7 |
| 139.8 to 142.3 | 2.0 | 8.8 | 17.8 | 22.5 | 21.9 | 12.3 |
| 142.3 to 144.9 | 2.2 | 9.0 | 19.1 | 22.8 | 20.3 | 12.3 |
| 144.9 to 147.5 | 1.8 | 7.1 | 16.0 | 20.0 | 17.0 | 10.3 |
| 147.5 to 150.1 | 1.9 | 7.4 | 15.7 | 19.5 | 18.1 | 10.1 |
| 150.1 to 152.7 | 3.4 | 11.6 | 23.8 | 32.1 | 27.4 | 15.8 |
| 152.7 to 155.3 | 0.9 | 3.0 | 5.7 | 7.8 | 8.0 | 4.0 |
| 155.3 to 157.9 | 0.6 | 2.1 | 3.5 | 5.9 | 4.9 | 2.8 |
| 157.9 to 160.5 | 1.1 | 4.1 | 8.2 | 10.3 | 9.4 | 5.4 |
| 160.5 to 163.1 | 1.6 | 6.0 | 11.6 | 14.0 | 12.9 | 7.5 |
| 163.1 to 165.6 | 0.6 | 2.1 | 3.4 | 6.1 | 5.1 | 2.8 |
| 165.6 to 168.2 | 1.1 | 3.8 | 7.9 | 9.7 | 8.3 | 5.0 |
| 170.8 to 173.4 | 2.1 | 6.5 | 14.0 | 19.6 | 18.0 | 9.5 |
| 176.0 to 178.6 | 0.9 | 3.3 | 6.7 | 9.5 | 8.0 | 4.2 |
| 178.6 to 181.2 | 0.8 | 3.2 | 6.7 | 8.4 | 8.1 | 3.6 |
| 201.9 to 204.5 | 0.2 | 1.1 | 2.4 | 3.1 | 2.9 | 1.0 |
| 204.5 to 207.1 | 0.3 | 1.9 | 3.8 | 4.0 | 4.0 | 1.5 |
| 225.2 to 227.8 | 0.3 | 2.8 | 5.9 | 7.1 | 7.1 | 2.1 |
| 227.8 to 230.3 | 0.8 | 5.1 | 10.8 | 13.4 | 11.9 | 3.6 |
| 230.3 to 232.9 | 0.0 | 0.2 | 0.1 | 0.4 | 0.2 | 0.1 |
| 235.5 to 238.1 | 0.6 | 2.8 | 5.4 | 6.3 | 5.6 | 2.2 |
| 261.4 to 264.0 | 1.6 | 7.2 | 13.8 | 20.2 | 18.0 | 4.9 |

These are the peaks of the mean spectrum at 20 K. A peak is a bin, 1.29 meV wide, that stands over three combined standard errors above the dip between it and any higher one. The search starts after the first bin that lies wholly above 0.1 THz, and at most the ten highest are listed.

| Energy (meV) | THz | S (fm² per meV and atom) | Standard error of S over ten batches of directions |
| --- | --- | --- | --- |
| 3.2 | 0.78 | 0.1902 | ±0.0031 |
| 8.4 | 2.03 | 0.1036 | ±0.0009 |
| 11.0 | 2.66 | 0.0697 | ±0.0022 |
| 17.5 | 4.22 | 0.0581 | ±0.0012 |
| 23.9 | 5.79 | 0.0447 | ±0.0012 |
| 40.8 | 9.86 | 0.0597 | ±0.0014 |
| 44.6 | 10.80 | 0.0330 | ±0.0006 |
| 66.6 | 16.11 | 0.0385 | ±0.0005 |
| 70.5 | 17.05 | 0.0440 | ±0.0008 |
| 100.3 | 24.25 | 0.0351 | ±0.0005 |

## Limits

As a test, six supercells were drawn from the harmonic phonons' own distribution of displacements, with zero-point motion. This is the rms force that the harmonic constants miss in them, as a share of the whole, at the first of 100, 300 and 600 K where it passes 40%. The test's supercell is smaller than the phonons', and has harmonic constants of its own. A large share need not shift an element's mean frequency much.

| T (K) | All atoms of ordering F1-1 | H | Mg | K | Rb | Au |
| --- | --- | --- | --- | --- | --- | --- |
| 100 | 37% | 35% | 44% | 34% | 46% | 36% |
| 300 | 41% | 40% | 45% | 41% | 44% | 41% |

| T (K) | All atoms of ordering F1-2 | H | Mg | K | Rb | Au |
| --- | --- | --- | --- | --- | --- | --- |
| 100 | 36% | 34% | 42% | 36% | 33% | 37% |
| 300 | 42% | 40% | 45% | 37% | 44% | 43% |

| T (K) | All atoms of ordering F1-3 | H | Mg | K | Rb | Au |
| --- | --- | --- | --- | --- | --- | --- |
| 100 | 39% | 36% | 45% | 36% | 39% | 42% |
| 300 | 43% | 42% | 45% | 40% | 50% | 44% |

The bars cover the sampling alone. Incoherent scattering, absorption, scattering by several phonons and the modes' widths are left out, as is which Q and E an instrument can reach. In ordering F1-1 41% of the rms force at 300 K isn't harmonic, so its values at that temperature and above are rough. For Rb in ordering F1-1 46% of the rms force isn't harmonic at 100 K, so that element's motion is rough from there. In ordering F1-2 42% of the rms force at 300 K isn't harmonic, so its values at that temperature and above are rough. For Mg in ordering F1-2 42% of the rms force isn't harmonic at 100 K, so that element's motion is rough from there. In ordering F1-3 43% of the rms force at 300 K isn't harmonic, so its values at that temperature and above are rough. For Mg in ordering F1-3 45% of the rms force isn't harmonic at 100 K, so that element's motion is rough from there. No separate long-range electric term is added to the phonons, so the splitting of longitudinal from transverse optical modes is missing at Γ and rough near it. Ordinary hydrogen scatters mostly incoherently, so a measured spectrum would follow its own motion instead.
